# The electronic properties of each polymorph of K3AgSe2O6

The nominal charges in K3AgSe2O6 are K +1, Ag +1, Se +4 and O -2. A search with a learned interatomic potential found its low states, of which a few were chosen to stand for the rest. The states were relaxed in DFT (VASP 6.6.1, r²SCAN+rVV10, PAW, a cutoff of 600 eV, no spin-orbit coupling and no U), keeping their symmetry. They were picked by the potential's energies, as the lowest states of the close polymorphs and of some unlike ones, with samples of the orderings, so some low states are left out. The relaxations used a coarser k-mesh than the final energies and bands. A structure is given by its space group, its conventional cell in Å and degrees, and one atom of each site, with its Wyckoff position and fractional coordinates. Wave vectors and meshes refer to the primitive cell that was calculated, which isn't always the one printed. An atom's neighbours are those within 1.2 times the distance of its nearest, with each distance scaled by the two atoms' covalent radii, and any within the sum of those radii.

The states, with their space group (at a looser tolerance than in the listed structures), their energy in meV per atom above the lowest in DFT and in the learned potential, their volume in Å³/atom, and their r²SCAN+rVV10 gap in eV:
F2-1 (one ordering of polymorph F2), P1: 0.0, +0.8, 17.37, 3.22 (6.06 in the hybrid)
F1-1 (one ordering of polymorph F1), P-1: +1.1, 0.0, 17.58, 3.57 (6.44 in the hybrid)
F3-1 (one ordering of polymorph F3), C2/c: +1.6, +2.0, 17.16, 3.83 (6.83 in the hybrid)
S28 (an ordered state), P1: +3.6, +5.0, 17.71, 3.27 (6.09 in the hybrid)
S22 (an ordered state), P-1: +4.5, +4.6, 17.36, 3.64 (6.46 in the hybrid)
S21 (an ordered state), Pc: +4.7, +4.5, 17.03, 3.88 (6.94 in the hybrid)
S25 (an ordered state), P-1: +5.7, +4.9, 17.18, 3.96 (6.84 in the hybrid)
S36 (an ordered state), P21: +6.6, +5.7, 17.17, 3.92 (6.99 in the hybrid)
S39 (an ordered state), P1: +7.0, +5.9, 17.42, 3.37 (6.27 in the hybrid)
F2-2 (an ordering of polymorph F2), P1: +7.0, +5.8, 17.48, 3.21 (6.14 in the hybrid)
F3-6 (an ordering of polymorph F3), P2: +8.1, +8.3, 17.19, 3.49 (6.50 in the hybrid)
F1-5 (an ordering of polymorph F1), P-1: +8.3, +6.6, 17.33, 3.55 (6.63 in the hybrid)
F2-7 (an ordering of polymorph F2), P1: +9.4, +8.1, 17.48, 3.07 (5.87 in the hybrid)
F2-18 (an ordering of polymorph F2), P1: +11.9, +9.5, 17.43, 3.53 (6.36 in the hybrid)
S442 (an ordered state), P1: +12.1, +11.0, 17.70, 3.27 (6.09 in the hybrid)
F3-11 (an ordering of polymorph F3), P2: +12.9, +12.8, 17.22, 3.58 (6.62 in the hybrid)
F1-SQS (a special quasirandom structure of polymorph F1), P1: +13.0, +12.7, 17.36, 3.09 (6.06 in the hybrid)
F1-50 (an ordering of polymorph F1), P1: +13.1, +10.9, 17.40, 3.56 (6.60 in the hybrid)
F2-42 (an ordering of polymorph F2), P1: +13.1, +11.9, 17.24, 3.58 (6.52 in the hybrid)
S370 (an ordered state of polymorph S377), P1: +13.5, +10.5, 17.37, 3.59 (6.59 in the hybrid)
S377 (an ordered state), C2: +14.0, +10.6, 17.41, 3.62 (6.60 in the hybrid)
F1-203 (an ordering of polymorph F1), P1: +14.7, +13.9, 17.43, 3.59 (6.56 in the hybrid)
S1045 (an ordered state of polymorph S699), P2/m: +23.6, +23.5, 17.27, 3.24 (6.33 in the hybrid)
S1102 (an ordered state), P3: +27.2, +26.7, 17.10, 4.07 (6.91 in the hybrid)
The hybrid's share of exact exchange is 1/ε∞. For F1-1, F3-1, S21, F3-6, S370, S377, F1-50, S442, F1-SQS, S1045, S1102, F1-5, F1-203, F3-11, S28, S22, S39, S25 and S36 it was taken from another low structure's ε∞. Any other ordering takes its framework's.

The polymorphs in DFT, with the static energy of the lowest state calculated for each, in meV per atom above the lowest of all and then against the competing mixture:
F2: 0.0, +33.1
F1: +1.1, +34.2
F3: +1.6, +34.7
S28: +3.6, +36.7
S22: +4.5, +37.6
S21: +4.7, +37.8
S25: +5.7, +38.8
S36: +6.6, +39.7
S39: +7.0, +40.1
S442: +12.1, +45.2
S377: +13.5, +46.6
S699: +23.6, +56.7
S1102: +27.2, +60.3
In static DFT K3AgSe2O6 lies 33.1 meV/atom above Ag2Se and K2SeO4, which are DFT's lowest mixture of the solids that the potential put in a mixture at any temperature. With the potential's free energies shifted by DFT, the lowest polymorph with DFT and its free energy above the products in meV per atom are F2 at +29.2 at 100 K, F2 at +28.1 at 300 K, F2 at +26.9 at 450 K, F2 at +25.0 at 600 K and F2 at +18.9 at 900 K. On that basis, at 100, 300, 450, 600 and 900 K K3AgSe2O6 is unstable, and would split into Ag2Se and K2SeO4.

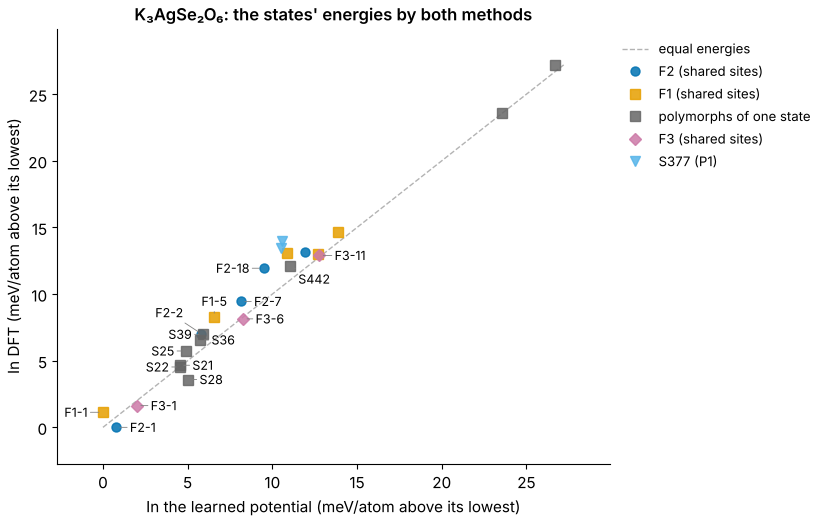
The static energies of the 24 states relaxed in r²SCAN+rVV10 against the learned potential's, by polymorph. DFT puts F2-1 lowest, and the potential's lowest of these, F1-1, 1.1 meV/atom above it. After a common shift the two differ by 1.1 meV/atom, as a root mean square.

## Each polymorph's properties

Each polymorph has its own properties, averaged over its own orderings and no others. An ordering's share is the potential's, for all the orderings that it stands for, times the Boltzmann factor of what DFT changes in the energy of its cell. Where one ordering's DFT energy is rough, its polymorph keeps the potential's shares, and DFT moves no weight. An error of 1 meV per atom in a large cell is several kT, so DFT's shares can fall on one ordering by chance, and the average under the potential's own shares follows in brackets. The spread is that over the orderings. The polymorphs' properties are for static structures, with no thermal expansion and no shift of the gap by vibrations.

Polymorph F2 at 100 K: F2-1 100%. That is 1.0 effective orderings, and the weights are the potential's.
volume: 17.37 Å³/atom
r²SCAN+rVV10 gap: 3.219 eV
r²SCAN+rVV10 direct gap: 3.473 eV
gap in the hybrid: 6.065 eV
mean inverse hole mass: 0.11 per electron mass
mean inverse electron mass: 0.60 per electron mass
framework's ε∞: 2.96

Polymorph F2 at 200 K: F2-1 100%. That is 1.0 effective orderings, and DFT moved under 0.05% of the weight.
volume: 17.37 Å³/atom, spread 0.00 (17.37)
r²SCAN+rVV10 gap: 3.219 eV
r²SCAN+rVV10 direct gap: 3.473 eV, spread 0.000 (3.473)
gap in the hybrid: 6.065 eV, spread 0.000 (6.065)
mean inverse hole mass: 0.11 per electron mass, spread 0.00 (0.11)
mean inverse electron mass: 0.60 per electron mass, spread 0.00 (0.60)
framework's ε∞: 2.96

Polymorph F2 at 300 K: F2-1 100%. That is 1.0 effective orderings, and DFT moved 0.3% of the weight.
volume: 17.37 Å³/atom, spread 0.00 (17.37)
r²SCAN+rVV10 gap: 3.219 eV, spread 0.001 (3.218)
r²SCAN+rVV10 direct gap: 3.473 eV, spread 0.003 (3.472)
gap in the hybrid: 6.065 eV, spread 0.002 (6.065)
mean inverse hole mass: 0.11 per electron mass, spread 0.00 (0.11)
mean inverse electron mass: 0.60 per electron mass, spread 0.00 (0.60)
framework's ε∞: 2.96

Polymorph F2 at 450 K: F2-1 99%. That is 1.0 effective orderings, and DFT moved 4.4% of the weight.
volume: 17.37 Å³/atom, spread 0.01 (17.37)
r²SCAN+rVV10 gap: 3.218 eV, spread 0.011 (3.219)
r²SCAN+rVV10 direct gap: 3.471 eV, spread 0.019 (3.465)
gap in the hybrid: 6.065 eV, spread 0.014 (6.067)
mean inverse hole mass: 0.11 per electron mass, spread 0.01 (0.12)
mean inverse electron mass: 0.60 per electron mass, spread 0.03 (0.59)
framework's ε∞: 2.96

Polymorph F2 at 600 K: F2-1 95%, F2-2 2.4%, F2-7 1.8%. That is 1.1 effective orderings, and DFT moved 15% of the weight.
volume: 17.37 Å³/atom, spread 0.02 (17.38)
r²SCAN+rVV10 gap: 3.219 eV, spread 0.040 (3.228)
r²SCAN+rVV10 direct gap: 3.466 eV, spread 0.044 (3.450)
gap in the hybrid: 6.067 eV, spread 0.048 (6.079)
mean inverse hole mass: 0.12 per electron mass, spread 0.04 (0.14)
mean inverse electron mass: 0.59 per electron mass, spread 0.06 (0.57)
framework's ε∞: 2.96

Polymorph F2 at 750 K: F2-1 83%, F2-2 5.8%, F2-7 5.6%, F2-42 2.9%, F2-18 2.5%. That is 1.4 effective orderings, and DFT moved 25% of the weight.
volume: 17.38 Å³/atom, spread 0.04 (17.39)
r²SCAN+rVV10 gap: 3.228 eV, spread 0.086 (3.254)
r²SCAN+rVV10 direct gap: 3.457 eV, spread 0.071 (3.442)
gap in the hybrid: 6.079 eV, spread 0.102 (6.109)
mean inverse hole mass: 0.13 per electron mass, spread 0.07 (0.16)
mean inverse electron mass: 0.57 per electron mass, spread 0.11 (0.54)
framework's ε∞: 2.96

Polymorph F2 at 900 K: F2-1 66%, F2-7 10%, F2-2 9.0%, F2-42 8.6%, F2-18 6.0%. That is 2.1 effective orderings, and DFT moved 26% of the weight.
volume: 17.38 Å³/atom, spread 0.06 (17.39)
r²SCAN+rVV10 gap: 3.252 eV, spread 0.135 (3.291)
r²SCAN+rVV10 direct gap: 3.452 eV, spread 0.094 (3.446)
gap in the hybrid: 6.109 eV, spread 0.159 (6.150)
mean inverse hole mass: 0.15 per electron mass, spread 0.09 (0.18)
mean inverse electron mass: 0.54 per electron mass, spread 0.16 (0.51)
framework's ε∞: 2.96

Polymorph F2 at 1050 K: F2-1 49%, F2-42 17%, F2-7 14%, F2-2 11%, F2-18 10%. That is 3.3 effective orderings, and DFT moved 21% of the weight.
volume: 17.38 Å³/atom, spread 0.08 (17.39)
r²SCAN+rVV10 gap: 3.287 eV, spread 0.171 (3.327)
r²SCAN+rVV10 direct gap: 3.454 eV, spread 0.109 (3.456)
gap in the hybrid: 6.150 eV, spread 0.202 (6.192)
mean inverse hole mass: 0.16 per electron mass, spread 0.10 (0.19)
mean inverse electron mass: 0.50 per electron mass, spread 0.19 (0.48)
framework's ε∞: 2.96

Polymorph F2 at 1200 K: F2-1 35%, F2-42 25%, F2-7 16%, F2-18 13%, F2-2 11%. That is 4.2 effective orderings, and DFT moved 15% of the weight.
volume: 17.37 Å³/atom, spread 0.09 (17.38)
r²SCAN+rVV10 gap: 3.323 eV, spread 0.192 (3.358)
r²SCAN+rVV10 direct gap: 3.463 eV, spread 0.118 (3.468)
gap in the hybrid: 6.192 eV, spread 0.228 (6.227)
mean inverse hole mass: 0.17 per electron mass, spread 0.11 (0.19)
mean inverse electron mass: 0.47 per electron mass, spread 0.21 (0.46)
framework's ε∞: 2.96

Polymorph F2 at 1500 K: F2-42 38%, F2-1 19%, F2-7 16%, F2-18 16%, F2-2 10%. That is 4.1 effective orderings, and DFT moved 8.0% of the weight.
volume: 17.36 Å³/atom, spread 0.10 (17.36)
r²SCAN+rVV10 gap: 3.381 eV, spread 0.205 (3.403)
r²SCAN+rVV10 direct gap: 3.482 eV, spread 0.122 (3.488)
gap in the hybrid: 6.261 eV, spread 0.245 (6.281)
mean inverse hole mass: 0.17 per electron mass, spread 0.11 (0.18)
mean inverse electron mass: 0.41 per electron mass, spread 0.23 (0.42)
framework's ε∞: 2.96

Polymorph F2 at 1800 K: F2-42 47%, F2-18 17%, F2-7 15%, F2-1 12%, F2-2 8.7%. That is 3.4 effective orderings, and DFT moved 5.5% of the weight.
volume: 17.34 Å³/atom, spread 0.10 (17.35)
r²SCAN+rVV10 gap: 3.419 eV, spread 0.203 (3.432)
r²SCAN+rVV10 direct gap: 3.498 eV, spread 0.120 (3.502)
gap in the hybrid: 6.306 eV, spread 0.244 (6.317)
mean inverse hole mass: 0.16 per electron mass, spread 0.11 (0.17)
mean inverse electron mass: 0.38 per electron mass, spread 0.23 (0.39)
framework's ε∞: 2.96

Polymorph F1 at 100 K: F1-1 100%. That is 1.0 effective orderings, and the weights are the potential's.
volume: 17.58 Å³/atom
r²SCAN+rVV10 gap: 3.571 eV
r²SCAN+rVV10 direct gap: 3.823 eV
gap in the hybrid: 6.436 eV
mean inverse hole mass: 0.28 per electron mass
mean inverse electron mass: 0.30 per electron mass

Polymorph F1 at 200 K: F1-1 100%. That is 1.0 effective orderings, and the weights are the potential's.
volume: 17.58 Å³/atom, spread 0.00 (17.58)
r²SCAN+rVV10 gap: 3.571 eV
r²SCAN+rVV10 direct gap: 3.823 eV, spread 0.000 (3.823)
gap in the hybrid: 6.436 eV, spread 0.000 (6.436)
mean inverse hole mass: 0.28 per electron mass, spread 0.00 (0.28)
mean inverse electron mass: 0.30 per electron mass

Polymorph F1 at 300 K: F1-1 100%. That is 1.0 effective orderings, and DFT moved under 0.05% of the weight.
volume: 17.58 Å³/atom, spread 0.00 (17.58)
r²SCAN+rVV10 gap: 3.571 eV, spread 0.000 (3.571)
r²SCAN+rVV10 direct gap: 3.823 eV, spread 0.002 (3.823)
gap in the hybrid: 6.436 eV, spread 0.001 (6.436)
mean inverse hole mass: 0.28 per electron mass, spread 0.00 (0.28)
mean inverse electron mass: 0.30 per electron mass, spread 0.00 (0.30)

Polymorph F1 at 450 K: F1-1 100%. That is 1.0 effective orderings, and DFT moved 0.4% of the weight.
volume: 17.58 Å³/atom, spread 0.01 (17.58)
r²SCAN+rVV10 gap: 3.571 eV, spread 0.001 (3.571)
r²SCAN+rVV10 direct gap: 3.822 eV, spread 0.015 (3.821)
gap in the hybrid: 6.437 eV, spread 0.011 (6.438)
mean inverse hole mass: 0.28 per electron mass, spread 0.01 (0.27)
mean inverse electron mass: 0.30 per electron mass, spread 0.00 (0.30)

Polymorph F1 at 600 K: F1-1 96%, F1-5 3.0%. That is 1.1 effective orderings, and DFT moved 2.8% of the weight.
volume: 17.58 Å³/atom, spread 0.05 (17.57)
r²SCAN+rVV10 gap: 3.571 eV, spread 0.004 (3.571)
r²SCAN+rVV10 direct gap: 3.813 eV, spread 0.050 (3.806)
gap in the hybrid: 6.444 eV, spread 0.036 (6.449)
mean inverse hole mass: 0.27 per electron mass, spread 0.05 (0.26)
mean inverse electron mass: 0.30 per electron mass, spread 0.01 (0.30)

Polymorph F1 at 750 K: F1-1 83%, F1-5 10%, F1-50 4.1%, F1-203 3.1%. That is 1.4 effective orderings, and DFT moved 8.0% of the weight.
volume: 17.55 Å³/atom, spread 0.09 (17.53)
r²SCAN+rVV10 gap: 3.570 eV, spread 0.007 (3.568)
r²SCAN+rVV10 direct gap: 3.779 eV, spread 0.096 (3.760)
gap in the hybrid: 6.466 eV, spread 0.067 (6.480)
mean inverse hole mass: 0.23 per electron mass, spread 0.09 (0.22)
mean inverse electron mass: 0.31 per electron mass, spread 0.02 (0.31)

Polymorph F1 at 900 K: F1-1 59%, F1-5 18%, F1-50 12%, F1-203 12%. That is 2.5 effective orderings, and DFT moved 12% of the weight.
volume: 17.50 Å³/atom, spread 0.11 (17.48)
r²SCAN+rVV10 gap: 3.569 eV, spread 0.010 (3.567)
r²SCAN+rVV10 direct gap: 3.718 eV, spread 0.125 (3.696)
gap in the hybrid: 6.505 eV, spread 0.084 (6.522)
mean inverse hole mass: 0.18 per electron mass, spread 0.12 (0.15)
mean inverse electron mass: 0.32 per electron mass, spread 0.04 (0.33)

Polymorph F1 at 1050 K: F1-1 35%, F1-203 23%, F1-50 21%, F1-5 20%. That is 3.8 effective orderings, and DFT moved 13% of the weight.
volume: 17.46 Å³/atom, spread 0.10 (17.44)
r²SCAN+rVV10 gap: 3.569 eV, spread 0.012 (3.567)
r²SCAN+rVV10 direct gap: 3.661 eV, spread 0.120 (3.644)
gap in the hybrid: 6.539 eV, spread 0.080 (6.553)
mean inverse hole mass: 0.12 per electron mass, spread 0.11 (0.11)
mean inverse electron mass: 0.33 per electron mass, spread 0.05 (0.34)

Polymorph F1 at 1200 K: F1-203 33%, F1-50 27%, F1-1 20%, F1-5 19%. That is 3.8 effective orderings, and DFT moved 12% of the weight.
volume: 17.43 Å³/atom, spread 0.08 (17.42)
r²SCAN+rVV10 gap: 3.571 eV, spread 0.013 (3.568)
r²SCAN+rVV10 direct gap: 3.625 eV, spread 0.101 (3.615)
gap in the hybrid: 6.559 eV, spread 0.068 (6.569)
mean inverse hole mass: 0.09 per electron mass, spread 0.10 (0.08)
mean inverse electron mass: 0.33 per electron mass, spread 0.05 (0.35)

Polymorph F1 at 1500 K: F1-203 46%, F1-50 31%, F1-5 15%, F1-1 7.7%. That is 3.0 effective orderings, and DFT moved 11% of the weight.
volume: 17.42 Å³/atom, spread 0.06 (17.41)
r²SCAN+rVV10 gap: 3.573 eV, spread 0.014 (3.571)
r²SCAN+rVV10 direct gap: 3.596 eV, spread 0.067 (3.591)
gap in the hybrid: 6.573 eV, spread 0.048 (6.579)
mean inverse hole mass: 0.07 per electron mass, spread 0.07 (0.06)
mean inverse electron mass: 0.33 per electron mass, spread 0.06 (0.35)

Polymorph F1 at 1800 K: F1-203 54%, F1-50 31%, F1-5 12%, F1-1 3.7%. That is 2.5 effective orderings, and DFT moved 10% of the weight.
volume: 17.41 Å³/atom, spread 0.05 (17.41)
r²SCAN+rVV10 gap: 3.575 eV, spread 0.014 (3.573)
r²SCAN+rVV10 direct gap: 3.588 eV, spread 0.048 (3.584)
gap in the hybrid: 6.575 eV, spread 0.038 (6.580)
mean inverse hole mass: 0.06 per electron mass, spread 0.05 (0.05)
mean inverse electron mass: 0.33 per electron mass, spread 0.06 (0.34)

Polymorph F3 at 100 K: F3-1 100%. That is 1.0 effective orderings, and the weights are the potential's.
volume: 17.16 Å³/atom
r²SCAN+rVV10 gap: 3.835 eV
r²SCAN+rVV10 direct gap: 4.013 eV
gap in the hybrid: 6.827 eV
mean inverse hole mass: 0.15 per electron mass
mean inverse electron mass: 0.68 per electron mass

Polymorph F3 at 200 K: F3-1 100%. That is 1.0 effective orderings, and the weights are the potential's.
volume: 17.16 Å³/atom, spread 0.00 (17.16)
r²SCAN+rVV10 gap: 3.835 eV, spread 0.001 (3.835)
r²SCAN+rVV10 direct gap: 4.013 eV, spread 0.002 (4.013)
gap in the hybrid: 6.827 eV, spread 0.001 (6.827)
mean inverse hole mass: 0.15 per electron mass, spread 0.00 (0.15)
mean inverse electron mass: 0.68 per electron mass, spread 0.00 (0.68)

Polymorph F3 at 300 K: F3-1 100%. That is 1.0 effective orderings, and DFT moved 0.1% of the weight.
volume: 17.16 Å³/atom, spread 0.00 (17.16)
r²SCAN+rVV10 gap: 3.835 eV, spread 0.011 (3.834)
r²SCAN+rVV10 direct gap: 4.012 eV, spread 0.017 (4.012)
gap in the hybrid: 6.827 eV, spread 0.011 (6.827)
mean inverse hole mass: 0.15 per electron mass, spread 0.00 (0.15)
mean inverse electron mass: 0.68 per electron mass, spread 0.01 (0.67)

Polymorph F3 at 450 K: F3-1 98%, F3-6 2.2%. That is 1.1 effective orderings, and DFT moved 0.8% of the weight.
volume: 17.16 Å³/atom, spread 0.00 (17.16)
r²SCAN+rVV10 gap: 3.827 eV, spread 0.050 (3.825)
r²SCAN+rVV10 direct gap: 4.001 eV, spread 0.076 (3.998)
gap in the hybrid: 6.820 eV, spread 0.049 (6.817)
mean inverse hole mass: 0.15 per electron mass, spread 0.01 (0.15)
mean inverse electron mass: 0.67 per electron mass, spread 0.03 (0.67)

Polymorph F3 at 600 K: F3-1 90%, F3-6 10%. That is 1.2 effective orderings, and DFT moved 2.3% of the weight.
volume: 17.17 Å³/atom, spread 0.01 (17.17)
r²SCAN+rVV10 gap: 3.800 eV, spread 0.103 (3.792)
r²SCAN+rVV10 direct gap: 3.960 eV, spread 0.156 (3.948)
gap in the hybrid: 6.793 eV, spread 0.100 (6.786)
mean inverse hole mass: 0.15 per electron mass, spread 0.01 (0.15)
mean inverse electron mass: 0.65 per electron mass, spread 0.07 (0.65)

Polymorph F3 at 750 K: F3-1 76%, F3-6 23%, F3-11 1.3%. That is 1.6 effective orderings, and DFT moved 3.6% of the weight.
volume: 17.17 Å³/atom, spread 0.01 (17.17)
r²SCAN+rVV10 gap: 3.754 eV, spread 0.144 (3.742)
r²SCAN+rVV10 direct gap: 3.891 eV, spread 0.217 (3.873)
gap in the hybrid: 6.749 eV, spread 0.140 (6.738)
mean inverse hole mass: 0.14 per electron mass, spread 0.02 (0.14)
mean inverse electron mass: 0.62 per electron mass, spread 0.10 (0.61)

Polymorph F3 at 900 K: F3-1 61%, F3-6 35%, F3-11 3.8%. That is 2.0 effective orderings, and DFT moved 4.0% of the weight.
volume: 17.17 Å³/atom, spread 0.01 (17.17)
r²SCAN+rVV10 gap: 3.705 eV, spread 0.163 (3.692)
r²SCAN+rVV10 direct gap: 3.816 eV, spread 0.246 (3.797)
gap in the hybrid: 6.702 eV, spread 0.158 (6.690)
mean inverse hole mass: 0.13 per electron mass, spread 0.02 (0.13)
mean inverse electron mass: 0.58 per electron mass, spread 0.12 (0.57)

Polymorph F3 at 1050 K: F3-1 47%, F3-6 45%, F3-11 8.0%. That is 2.3 effective orderings, and DFT moved 3.7% of the weight.
volume: 17.18 Å³/atom, spread 0.02 (17.18)
r²SCAN+rVV10 gap: 3.663 eV, spread 0.165 (3.652)
r²SCAN+rVV10 direct gap: 3.753 eV, spread 0.249 (3.737)
gap in the hybrid: 6.663 eV, spread 0.159 (6.653)
mean inverse hole mass: 0.13 per electron mass, spread 0.02 (0.13)
mean inverse electron mass: 0.55 per electron mass, spread 0.12 (0.54)

Polymorph F3 at 1200 K: F3-6 50%, F3-1 37%, F3-11 14%. That is 2.5 effective orderings, and DFT moved 3.2% of the weight.
volume: 17.18 Å³/atom, spread 0.02 (17.18)
r²SCAN+rVV10 gap: 3.632 eV, spread 0.158 (3.623)
r²SCAN+rVV10 direct gap: 3.707 eV, spread 0.238 (3.693)
gap in the hybrid: 6.635 eV, spread 0.153 (6.628)
mean inverse hole mass: 0.12 per electron mass, spread 0.02 (0.12)
mean inverse electron mass: 0.53 per electron mass, spread 0.11 (0.52)

Polymorph F3 at 1500 K: F3-6 50%, F3-11 27%, F3-1 22%. That is 2.6 effective orderings, and DFT moved 2.6% of the weight.
volume: 17.19 Å³/atom, spread 0.02 (17.19)
r²SCAN+rVV10 gap: 3.595 eV, spread 0.134 (3.591)
r²SCAN+rVV10 direct gap: 3.651 eV, spread 0.203 (3.644)
gap in the hybrid: 6.605 eV, spread 0.131 (6.601)
mean inverse hole mass: 0.12 per electron mass, spread 0.02 (0.12)
mean inverse electron mass: 0.49 per electron mass, spread 0.10 (0.48)

Polymorph F3 at 1800 K: F3-6 45%, F3-11 41%, F3-1 14%. That is 2.6 effective orderings, and DFT moved 2.4% of the weight.
volume: 17.20 Å³/atom, spread 0.02 (17.20)
r²SCAN+rVV10 gap: 3.580 eV, spread 0.112 (3.577)
r²SCAN+rVV10 direct gap: 3.628 eV, spread 0.169 (3.624)
gap in the hybrid: 6.596 eV, spread 0.112 (6.594)
mean inverse hole mass: 0.11 per electron mass, spread 0.02 (0.11)
mean inverse electron mass: 0.47 per electron mass, spread 0.08 (0.46)

Polymorph S28, which is taken as one ordered structure:
volume: 17.71 Å³/atom
r²SCAN+rVV10 gap: 3.269 eV
r²SCAN+rVV10 direct gap: 3.271 eV
gap in the hybrid: 6.090 eV
mean inverse hole mass: 0.19 per electron mass
mean inverse electron mass: 0.46 per electron mass

Polymorph S22, which is taken as one ordered structure:
volume: 17.36 Å³/atom
r²SCAN+rVV10 gap: 3.639 eV
r²SCAN+rVV10 direct gap: 3.677 eV
gap in the hybrid: 6.464 eV
mean inverse hole mass: 0.34 per electron mass
mean inverse electron mass: 0.51 per electron mass

Polymorph S21, which is taken as one ordered structure:
volume: 17.03 Å³/atom
r²SCAN+rVV10 gap: 3.878 eV
r²SCAN+rVV10 direct gap: 4.025 eV
gap in the hybrid: 6.944 eV
mean inverse hole mass: 0.29 per electron mass
mean inverse electron mass: 0.50 per electron mass

Polymorph S25, which is taken as one ordered structure:
volume: 17.18 Å³/atom
r²SCAN+rVV10 gap: 3.959 eV
r²SCAN+rVV10 direct gap: 4.037 eV
gap in the hybrid: 6.838 eV
mean inverse hole mass: 0.13 per electron mass
mean inverse electron mass: 0.70 per electron mass

Polymorph S36, which is taken as one ordered structure:
volume: 17.17 Å³/atom
r²SCAN+rVV10 gap: 3.917 eV
r²SCAN+rVV10 direct gap: 4.133 eV
gap in the hybrid: 6.986 eV
mean inverse hole mass: 0.28 per electron mass
mean inverse electron mass: 0.35 per electron mass

Polymorph S39, which is taken as one ordered structure:
volume: 17.42 Å³/atom
r²SCAN+rVV10 gap: 3.373 eV
r²SCAN+rVV10 direct gap: 3.496 eV
gap in the hybrid: 6.269 eV
mean inverse hole mass: 0.27 per electron mass
mean inverse electron mass: 0.62 per electron mass

Polymorph S442, which is taken as one ordered structure:
volume: 17.70 Å³/atom
r²SCAN+rVV10 gap: 3.265 eV
r²SCAN+rVV10 direct gap: 3.275 eV
gap in the hybrid: 6.092 eV
mean inverse hole mass: 0.26 per electron mass
mean inverse electron mass: 0.21 per electron mass

Polymorph S377 at 100 K, from its state S370 alone, its lowest in free energy:
volume: 17.37 Å³/atom
r²SCAN+rVV10 gap: 3.587 eV
r²SCAN+rVV10 direct gap: 3.649 eV
gap in the hybrid: 6.590 eV
mean inverse hole mass: 0.09 per electron mass
mean inverse electron mass: 0.54 per electron mass

Polymorph S377 at 200 K, from its state S370 alone, its lowest in free energy:
volume: 17.37 Å³/atom
r²SCAN+rVV10 gap: 3.587 eV
r²SCAN+rVV10 direct gap: 3.649 eV
gap in the hybrid: 6.590 eV
mean inverse hole mass: 0.09 per electron mass
mean inverse electron mass: 0.54 per electron mass

Polymorph S377 at 300 K, from its state S370 alone, its lowest in free energy:
volume: 17.37 Å³/atom
r²SCAN+rVV10 gap: 3.587 eV
r²SCAN+rVV10 direct gap: 3.649 eV
gap in the hybrid: 6.590 eV
mean inverse hole mass: 0.09 per electron mass
mean inverse electron mass: 0.54 per electron mass

Polymorph S377 at 450 K, from its state S377 alone, its lowest in free energy:
volume: 17.41 Å³/atom
r²SCAN+rVV10 gap: 3.617 eV
r²SCAN+rVV10 direct gap: 3.674 eV
gap in the hybrid: 6.604 eV
mean inverse hole mass: 0.13 per electron mass
mean inverse electron mass: 0.56 per electron mass

Polymorph S377 at 600 K, from its state S377 alone, its lowest in free energy:
volume: 17.41 Å³/atom
r²SCAN+rVV10 gap: 3.617 eV
r²SCAN+rVV10 direct gap: 3.674 eV
gap in the hybrid: 6.604 eV
mean inverse hole mass: 0.13 per electron mass
mean inverse electron mass: 0.56 per electron mass

Polymorph S377 at 750 K, from its state S377 alone, its lowest in free energy:
volume: 17.41 Å³/atom
r²SCAN+rVV10 gap: 3.617 eV
r²SCAN+rVV10 direct gap: 3.674 eV
gap in the hybrid: 6.604 eV
mean inverse hole mass: 0.13 per electron mass
mean inverse electron mass: 0.56 per electron mass

Polymorph S377 at 900 K, from its state S377 alone, its lowest in free energy:
volume: 17.41 Å³/atom
r²SCAN+rVV10 gap: 3.617 eV
r²SCAN+rVV10 direct gap: 3.674 eV
gap in the hybrid: 6.604 eV
mean inverse hole mass: 0.13 per electron mass
mean inverse electron mass: 0.56 per electron mass

Polymorph S377 at 1050 K, from its state S377 alone, its lowest in free energy:
volume: 17.41 Å³/atom
r²SCAN+rVV10 gap: 3.617 eV
r²SCAN+rVV10 direct gap: 3.674 eV
gap in the hybrid: 6.604 eV
mean inverse hole mass: 0.13 per electron mass
mean inverse electron mass: 0.56 per electron mass

Polymorph S377 at 1200 K, from its state S377 alone, its lowest in free energy:
volume: 17.41 Å³/atom
r²SCAN+rVV10 gap: 3.617 eV
r²SCAN+rVV10 direct gap: 3.674 eV
gap in the hybrid: 6.604 eV
mean inverse hole mass: 0.13 per electron mass
mean inverse electron mass: 0.56 per electron mass

Polymorph S377 at 1500 K, from its state S377 alone, its lowest in free energy:
volume: 17.41 Å³/atom
r²SCAN+rVV10 gap: 3.617 eV
r²SCAN+rVV10 direct gap: 3.674 eV
gap in the hybrid: 6.604 eV
mean inverse hole mass: 0.13 per electron mass
mean inverse electron mass: 0.56 per electron mass

Polymorph S377 at 1800 K, from its state S377 alone, its lowest in free energy:
volume: 17.41 Å³/atom
r²SCAN+rVV10 gap: 3.617 eV
r²SCAN+rVV10 direct gap: 3.674 eV
gap in the hybrid: 6.604 eV
mean inverse hole mass: 0.13 per electron mass
mean inverse electron mass: 0.56 per electron mass

Polymorph S699, which is taken as one ordered structure, from its state S1045:
volume: 17.27 Å³/atom
r²SCAN+rVV10 gap: 3.241 eV
r²SCAN+rVV10 direct gap: 3.419 eV
gap in the hybrid: 6.331 eV
mean inverse hole mass: 0.30 per electron mass
mean inverse electron mass: 0.37 per electron mass

Polymorph S1102, which is taken as one ordered structure:
volume: 17.10 Å³/atom
r²SCAN+rVV10 gap: 4.073 eV
r²SCAN+rVV10 direct gap: 4.240 eV
gap in the hybrid: 6.909 eV
mean inverse hole mass: 0.27 per electron mass
mean inverse electron mass: 0.33 per electron mass

The average r²SCAN+rVV10 gap of polymorph F2 at 900 K, as each ordering's share times its value:
F2-1: 0.6601 × 3.219 = 2.1245
F2-7: 0.1033 × 3.072 = 0.3173
F2-2: 0.0904 × 3.209 = 0.2902
F2-42: 0.0862 × 3.579 = 0.3083
F2-18: 0.0600 × 3.531 = 0.2119
The sum is 3.2523 over shares of 1.0000, which gives 3.252 eV.

The average r²SCAN+rVV10 gap of polymorph F1 at 900 K, as each ordering's share times its value:
F1-1: 0.5853 × 3.571 = 2.0904
F1-5: 0.1753 × 3.552 = 0.6226
F1-50: 0.1242 × 3.563 = 0.4425
F1-203: 0.1152 × 3.587 = 0.4132
The sum is 3.5688 over shares of 1.0000, which gives 3.569 eV.

The average r²SCAN+rVV10 gap of polymorph F3 at 300 K, as each ordering's share times its value:
F3-1: 0.9989 × 3.835 = 3.8308
F3-6: 0.0011 × 3.495 = 0.0037
The sum is 3.8345 over shares of 1.0000, which gives 3.835 eV.

The average r²SCAN+rVV10 gap of polymorph F3 at 900 K, as each ordering's share times its value:
F3-1: 0.6079 × 3.835 = 2.3313
F3-6: 0.3538 × 3.495 = 1.2364
F3-11: 0.0383 × 3.584 = 0.1373
The sum is 3.7050 over shares of 1.0000, which gives 3.705 eV.

The mean density of states of polymorph F2 at 300 K, per eV and atom, every 0.2 eV from -8 eV, with each ordering's valence top or Fermi level at 0:
0.00 0.00 0.00 0.00 0.00 0.00 0.00 0.11 0.16 0.15 0.39 0.55 0.75 0.70 0.94 0.73 0.25 0.24 0.04 0.00 0.10 0.32 0.22 0.41 0.70 0.36 0.66 0.87 1.17 1.16 0.90 0.79 0.84 1.19 1.05 0.94 0.78 0.72 0.48 0.30 0.18 0.01 0.00 0.00 0.00 0.00 0.00 0.00 0.00 0.00 0.00 0.00 0.00 0.00 0.00 0.00 0.02 0.12 0.13 0.12 0.23 0.20 0.35 0.44 0.29 0.33 0.40 0.32 0.23 0.35 0.35

The mean density of states of polymorph F2 at 900 K, per eV and atom, every 0.2 eV from -8 eV, with each ordering's valence top or Fermi level at 0:
0.00 0.00 0.00 0.00 0.00 0.00 0.00 0.10 0.15 0.21 0.46 0.66 0.88 0.77 0.80 0.58 0.20 0.16 0.03 0.00 0.10 0.28 0.22 0.41 0.71 0.57 0.77 0.91 1.09 1.04 0.93 0.90 0.89 1.17 1.04 0.92 0.73 0.61 0.41 0.28 0.18 0.01 0.00 0.00 0.00 0.00 0.00 0.00 0.00 0.00 0.00 0.00 0.00 0.00 0.00 0.00 0.03 0.12 0.15 0.17 0.25 0.25 0.36 0.41 0.28 0.32 0.35 0.30 0.29 0.39 0.38

The mean density of states of polymorph F1 at 300 K, per eV and atom, every 0.2 eV from -8 eV, with each ordering's valence top or Fermi level at 0:
0.00 0.00 0.00 0.00 0.00 0.00 0.00 0.00 0.01 0.36 0.51 0.80 1.35 1.02 0.53 0.33 0.08 0.00 0.00 0.00 0.00 0.02 0.37 0.47 0.69 0.93 0.84 0.74 1.04 1.24 1.11 1.08 0.69 0.84 1.00 1.34 0.87 0.09 0.16 0.40 0.25 0.01 0.00 0.00 0.00 0.00 0.00 0.00 0.00 0.00 0.00 0.00 0.00 0.00 0.00 0.00 0.00 0.01 0.19 0.30 0.34 0.41 0.38 0.38 0.27 0.16 0.14 0.26 0.40 0.45 0.54

The mean density of states of polymorph F1 at 900 K, per eV and atom, every 0.2 eV from -8 eV, with each ordering's valence top or Fermi level at 0:
0.00 0.00 0.00 0.00 0.00 0.00 0.00 0.00 0.01 0.28 0.42 0.74 1.27 1.07 0.60 0.44 0.15 0.02 0.00 0.00 0.01 0.04 0.27 0.37 0.63 0.85 0.88 0.85 0.96 1.09 1.07 1.07 0.87 0.98 0.99 1.18 0.86 0.33 0.26 0.34 0.26 0.02 0.00 0.00 0.00 0.00 0.00 0.00 0.00 0.00 0.00 0.00 0.00 0.00 0.00 0.00 0.00 0.01 0.19 0.28 0.27 0.36 0.39 0.39 0.28 0.21 0.23 0.27 0.35 0.42 0.51

The mean density of states of polymorph F3 at 300 K, per eV and atom, every 0.2 eV from -8 eV, with each ordering's valence top or Fermi level at 0:
0.00 0.00 0.00 0.00 0.00 0.00 0.00 0.00 0.00 0.07 0.87 1.25 1.07 0.62 0.79 0.30 0.00 0.00 0.00 0.00 0.00 0.04 0.35 0.81 0.65 0.64 1.12 0.79 0.83 0.88 1.25 0.82 0.85 1.35 1.24 0.97 0.35 0.29 0.29 0.36 0.27 0.01 0.00 0.00 0.00 0.00 0.00 0.00 0.00 0.00 0.00 0.00 0.00 0.00 0.00 0.00 0.00 0.00 0.00 0.10 0.36 0.37 0.57 0.38 0.27 0.36 0.53 0.52 0.43 0.36 0.34

The mean density of states of polymorph F3 at 900 K, per eV and atom, every 0.2 eV from -8 eV, with each ordering's valence top or Fermi level at 0:
0.00 0.00 0.00 0.00 0.00 0.00 0.00 0.00 0.00 0.08 0.90 1.19 1.05 0.66 0.74 0.34 0.03 0.00 0.00 0.00 0.01 0.09 0.33 0.75 0.71 0.61 1.04 0.82 0.83 0.90 1.19 0.88 1.03 1.21 1.17 0.94 0.40 0.35 0.30 0.34 0.24 0.01 0.00 0.00 0.00 0.00 0.00 0.00 0.00 0.00 0.00 0.00 0.00 0.00 0.00 0.00 0.00 0.01 0.03 0.11 0.32 0.39 0.52 0.41 0.32 0.33 0.48 0.53 0.45 0.37 0.33

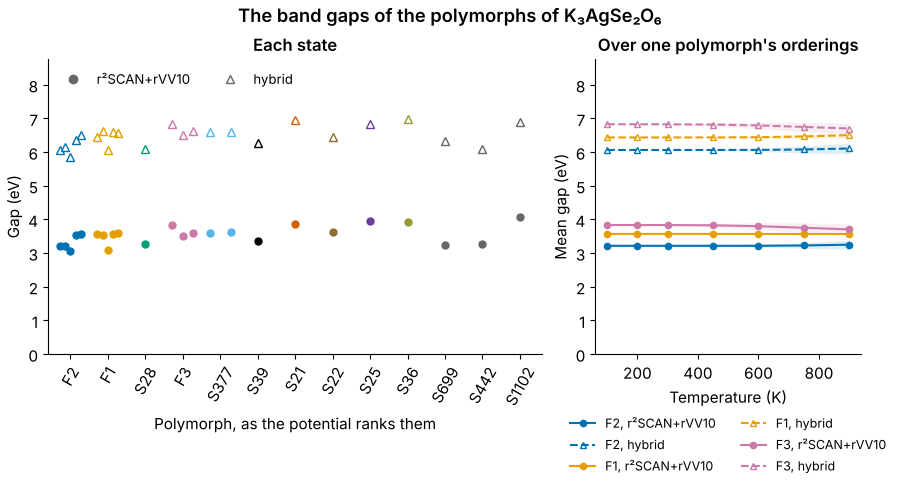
Left, the gaps of each polymorph's states that have DFT, with the hybrid's as triangles; in r²SCAN+rVV10 F2 has 3.07 to 3.58 eV. Right, each polymorph with shared sites averaged over its own static orderings alone, with their spread shaded. In r²SCAN+rVV10 F2 has 3.22 eV at 300 K and 3.25 at 900 K; F1 has 3.57 eV at 300 K and 3.57 at 900 K; F3 has 3.83 eV at 300 K and 3.71 at 900 K.

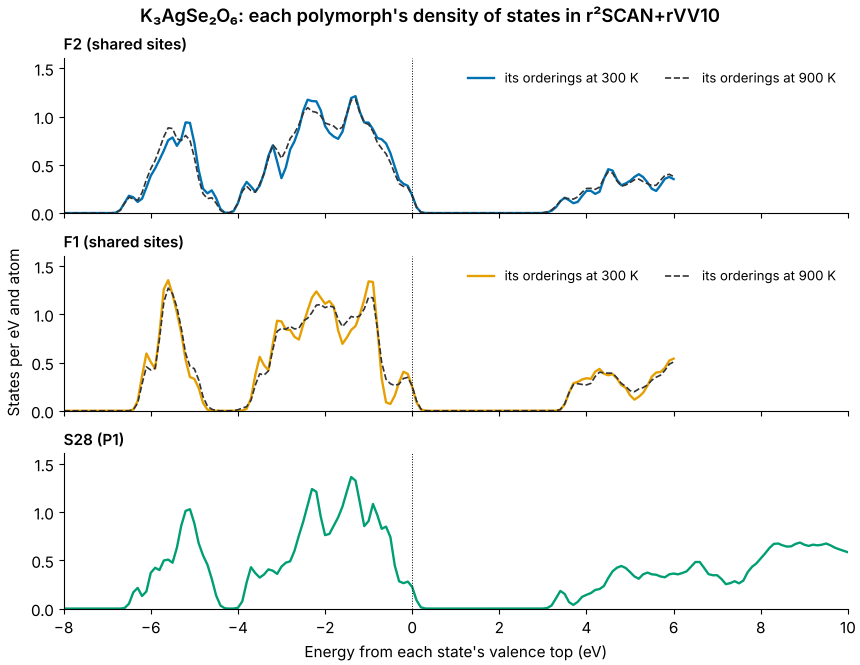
The density of states of F2, F1 and S28, the lowest 3 polymorphs in the potential at 300 K that have DFT. F2 and F1 are each averaged over its own static orderings, as weighted at 300 and 900 K. Each state's valence top is put at 0, and each is smeared by 0.1 eV.
